# The vibrations of Cs5NaSb2O8

The nominal charges in Cs5NaSb2O8 are Cs +1, Na +1, Sb +5 and O -2. These are the harmonic vibrations of its low states, in a learned interatomic potential.

## S1, at 0.0 meV/atom

Harmonic phonons, in a supercell of 32 atoms: the mean frequency is 7.07 THz and the highest 22.89 THz.
This small supercell only interpolates most wave vectors, so imaginary modes in it are weak evidence of instability. They came out at q = (0.5, 0.5, 0.5), 0.99i THz; q = (0, 0.5, 0.5), 0.77i THz; q = (0.5, 0, 0.5), 0.74i THz; q = (0.5, 0.5, 0), 0.52i THz.
On the mesh, 1.2% of the modes came out below 0.3i THz. Imaginary modes count as real in what follows.
The zero-point energy is 43.9 meV/atom. The vibrational free energy is -22.0 meV/atom at 300 K and -342.3 at 900 K, with entropies of 4.42 and 7.49 k per atom.

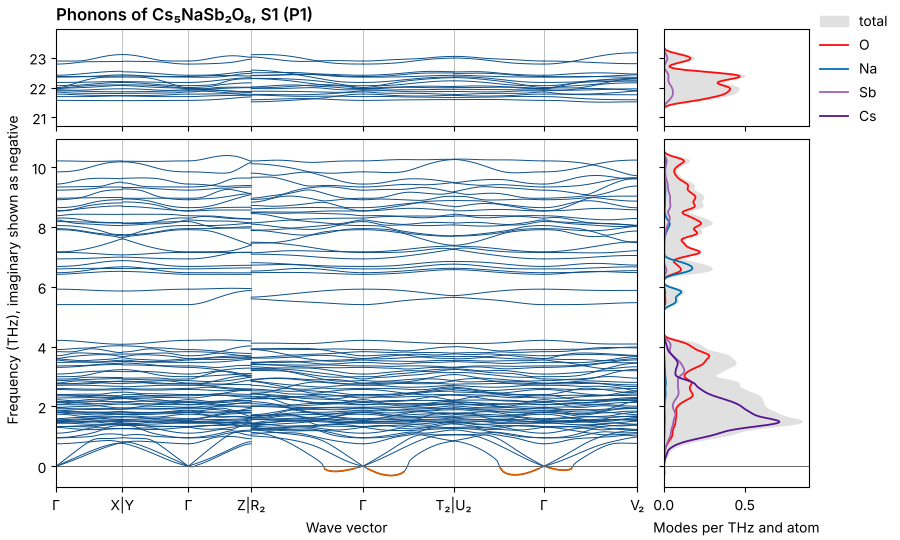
The phonon dispersion of S1, the lowest state, and its density of states by element, from finite displacements in a supercell of 256 atoms in the learned potential, with no splitting of longitudinal and transverse optical modes at Γ (the frequency axis is broken). A branch dips to 0.31i THz, but only where it is interpolated: at the wave vectors that the supercell holds, none is imaginary. The search's smaller supercell had given 0.99i THz at q = (0.5, 0.5, 0.5), which this one doesn't bear out. The top tenth of the frequency range, which ends near 23.2 THz, is 90% O by kinetic energy, and the lowest 15% of the modes are 78% Cs.

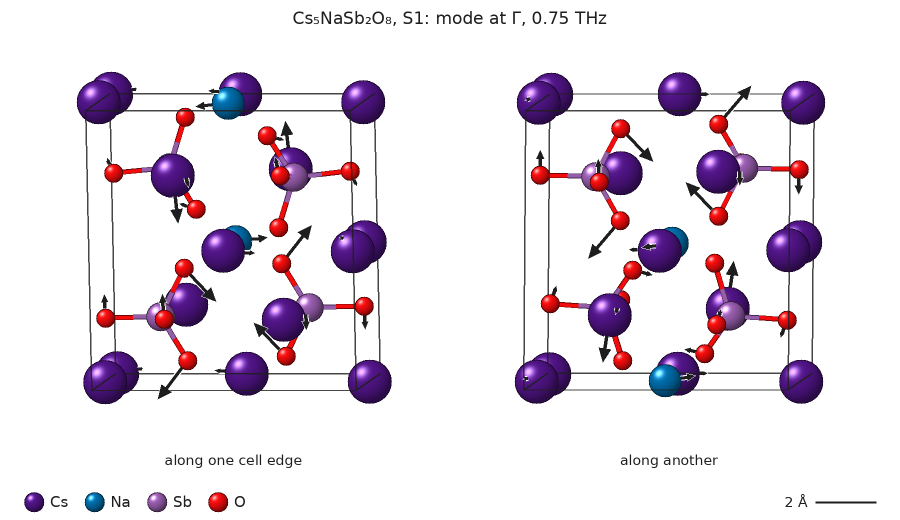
The lowest optical mode at Γ, in S1: 0.75 THz (25 cm⁻¹). By kinetic energy it is 60% Cs and 34% O. The arrows give the atoms' displacements, much enlarged and seen along two edges of the cell. Those under 15% of the largest are left out.

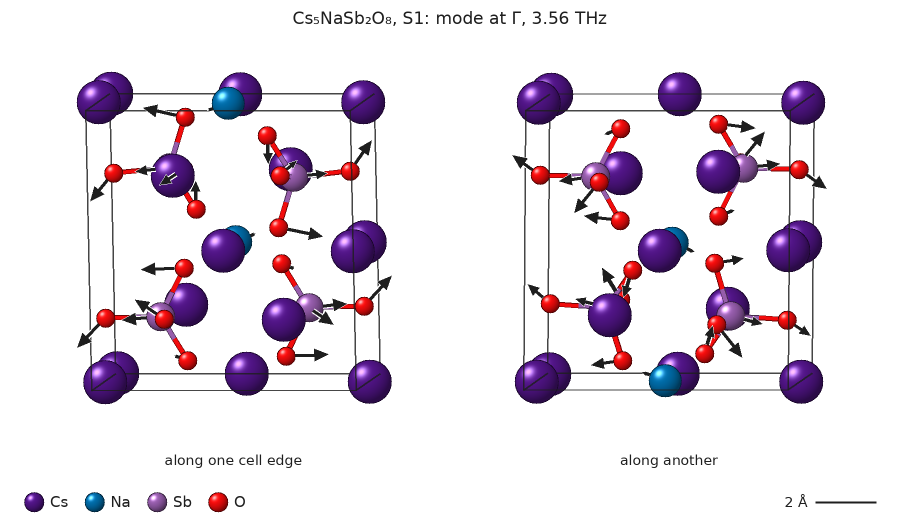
The mode at Γ in which Sb carries most of the motion, in S1: 3.56 THz (119 cm⁻¹). By kinetic energy it is 60% Sb and 36% O. The arrows give the atoms' displacements, much enlarged and seen along two edges of the cell. Those under 15% of the largest are left out.

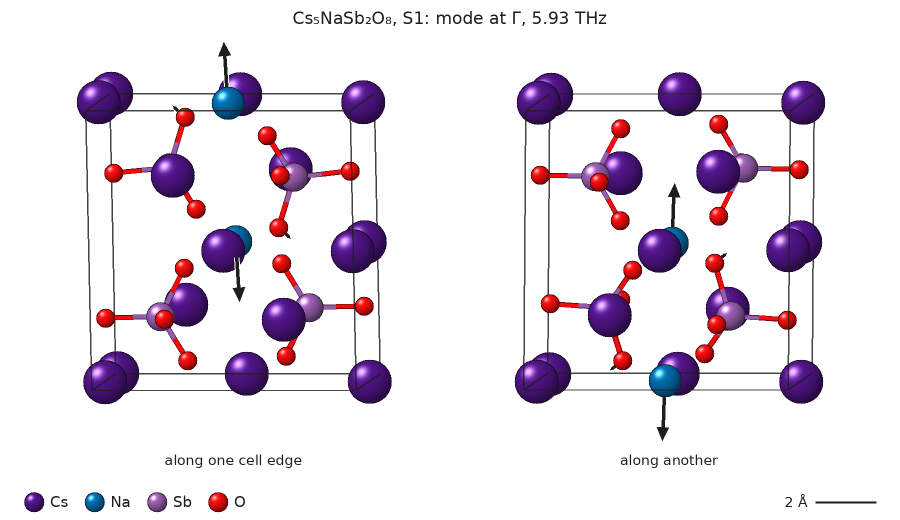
The mode at Γ in which Na carries most of the motion, in S1: 5.93 THz (198 cm⁻¹). By kinetic energy it is 87% Na. The arrows give the atoms' displacements, much enlarged and seen along two edges of the cell. Those under 15% of the largest are left out.

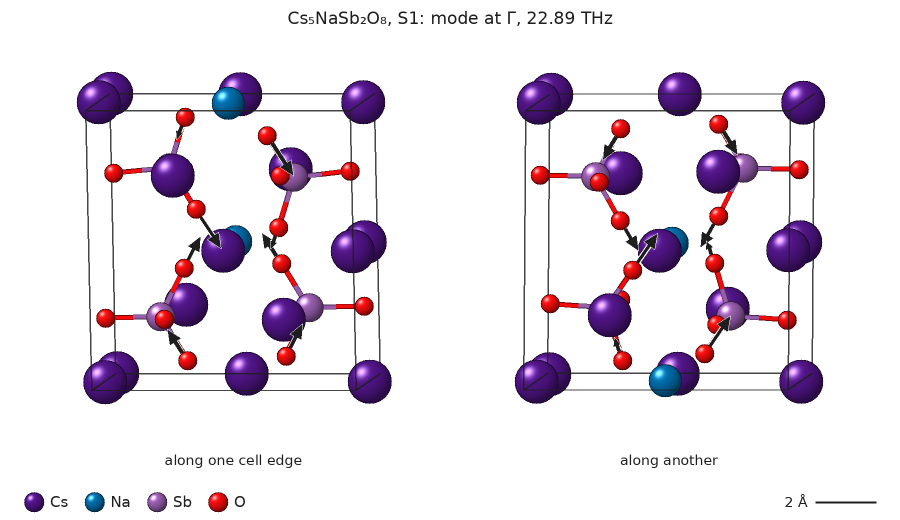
The highest mode at Γ, in S1: 22.89 THz (763 cm⁻¹). By kinetic energy it is 88% O and 12% Sb. The arrows give the atoms' displacements, much enlarged and seen along two edges of the cell. Those under 15% of the largest are left out.

## S99, at +11.1 meV/atom

Harmonic phonons, in a supercell of 64 atoms: the mean frequency is 7.11 THz and the highest 23.06 THz.
This small supercell only interpolates most wave vectors, so imaginary modes in it are weak evidence of instability. They came out at q = (0.5, 0.5, 0.5), 1.60i THz (its cell is too large to follow); q = (0.5, 0.5, 0), 1.59i THz (its cell is too large to follow); q = (0, 0.5, 0), 0.62i THz (its cell is too large to follow); q = (0.5, 0, 0.5), 0.52i THz (its cell is too large to follow).
On the mesh, 0.8% of the modes came out below 0.3i THz. Imaginary modes count as real in what follows.
The zero-point energy is 44.2 meV/atom. The vibrational free energy is -20.4 meV/atom at 300 K and -337.5 at 900 K, with entropies of 4.36 and 7.42 k per atom.

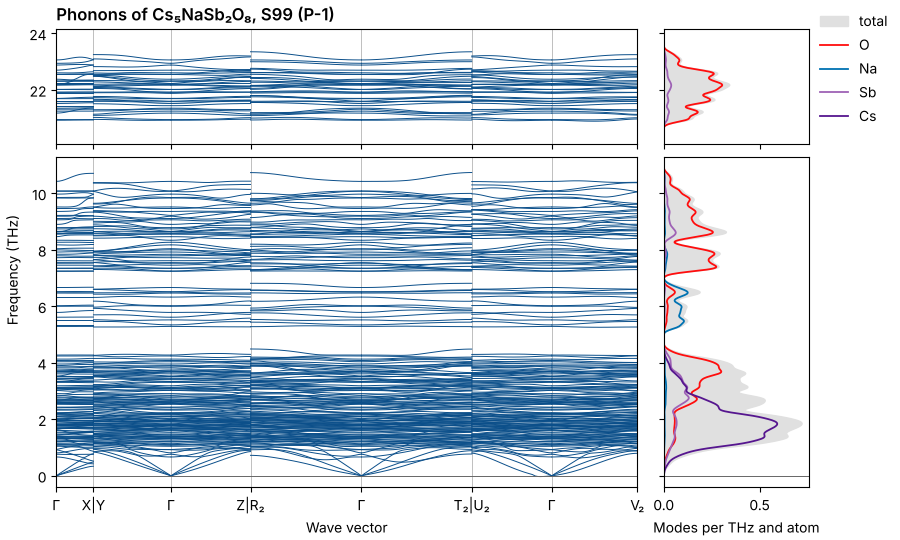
The phonon dispersion of S99, at +11.1 meV/atom, and its density of states by element, from finite displacements in a supercell of 512 atoms in the learned potential, with no splitting of longitudinal and transverse optical modes at Γ (the frequency axis is broken). No branch is imaginary by more than 0.1i THz. The search's smaller supercell had given 1.60i THz at q = (0.5, 0.5, 0.5), which this one doesn't bear out. The top tenth of the frequency range, which ends near 23.4 THz, is 90% O by kinetic energy, and the lowest 15% of the modes are 79% Cs.

## S145, at +12.4 meV/atom

Harmonic phonons, in a supercell of 64 atoms: the mean frequency is 7.09 THz and the highest 23.21 THz.
This small supercell only interpolates most wave vectors, so imaginary modes in it are weak evidence of instability. They came out at q = (0.5, 0.5, 0.5), 1.74i THz (its cell is too large to follow); q = (0.5, 0.5, 0), 1.54i THz (its cell is too large to follow); q = (0.5, 0, 0.5), 1.14i THz (its cell is too large to follow); q = (0.5, 0, 0), 1.13i THz (its cell is too large to follow).
On the mesh, 2.2% of the modes came out below 0.3i THz. Imaginary modes count as real in what follows.
The zero-point energy is 44.2 meV/atom. The vibrational free energy is -21.6 meV/atom at 300 K and -341.2 at 900 K, with entropies of 4.41 and 7.47 k per atom.

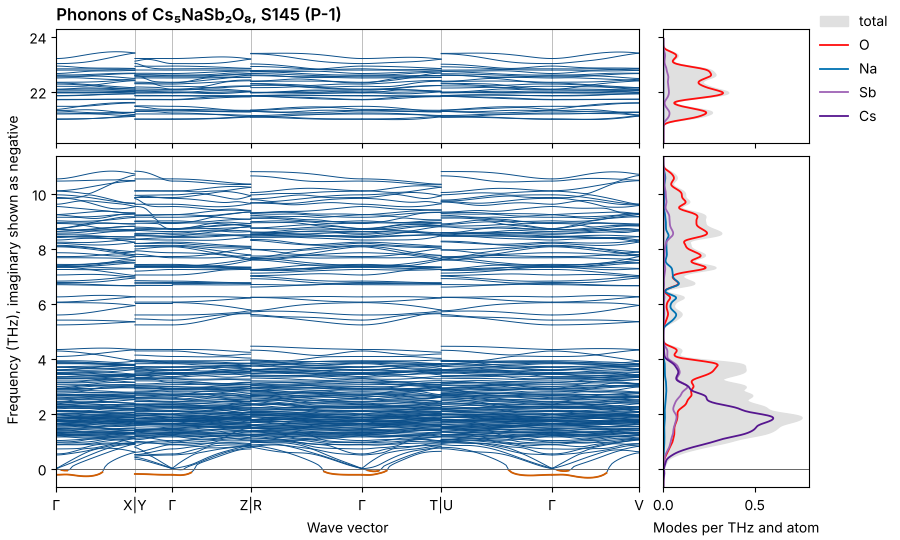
The phonon dispersion of S145, at +12.4 meV/atom, and its density of states by element, from finite displacements in a supercell of 512 atoms in the learned potential, with no splitting of longitudinal and transverse optical modes at Γ (the frequency axis is broken). The softest mode is 0.33i THz, too little to call it unstable. The top tenth of the frequency range, which ends near 23.5 THz, is 90% O by kinetic energy, and the lowest 15% of the modes are 76% Cs.
